# Fermi surface and conduction: CoRe6Au, polymorph F1

The bands are VASP's, in r²SCAN, with a Hubbard U where the polymorph has one.

CoRe6Au is treated as an alloy, with no charges.

## Fermi surface and conduction of CoRe6Au (F1)

The values are those of state F1-1, which stands for 29% of the polymorph at 300 K. The other orderings are left out.

The cell, in Å, is the one relaxed in r²SCAN+rVV10, with 16 atoms. Tensors are in its Cartesian frame.

```
    4.3713     0.0000     0.0000
    0.0000     5.4607     0.0000
    0.0000     0.0000     9.5048
```

The density was found in r²SCAN without spin polarisation or U, in VASP, with plane waves to 500 eV on a 7×6×4 mesh. The levels were then calculated on a 16×12×8 mesh, at 315 distinct points, and BoltzTraP2's Fourier series carried them to a 125×99×55 one. All that took 3609 s on 16 CPUs (AMD EPYC). These are the levels of the 8 bands that come nearest to the Fermi level, in eV from VASP's value of it, at the 120 points where one is nearest.

| k | Band 123 | Band 124 | Band 125 | Band 126 | Band 127 | Band 128 | Band 129 | Band 130 |
| --- | --- | --- | --- | --- | --- | --- | --- | --- |
| (0.5, 0, 0.375) | −0.343 | −0.343 | 0.000 | 0.000 | 0.375 | 0.375 | 1.160 | 1.164 |
| (0.125, 0.417, 0.25) | −0.628 | −0.511 | −0.438 | −0.315 | 0.001 | 0.135 | 0.250 | 0.477 |
| (0.25, 0.083, 0) | −0.203 | −0.063 | −0.002 | 0.276 | 0.392 | 0.465 | 0.600 | 0.940 |
| (0.375, 0, 0.25) | −0.305 | 0.003 | 0.090 | 0.427 | 0.684 | 0.784 | 1.035 | 1.132 |
| (0.5, 0.083, 0.375) | −0.373 | −0.373 | −0.003 | −0.003 | 0.346 | 0.346 | 1.126 | 1.128 |
| (0.062, 0.417, 0.5) | −0.831 | −0.534 | −0.421 | −0.302 | −0.003 | 0.112 | 0.270 | 0.335 |
| (0.125, 0.417, 0.5) | −0.586 | −0.433 | −0.299 | −0.286 | 0.003 | 0.051 | 0.174 | 0.358 |
| (0.25, 0, 0.125) | −0.225 | −0.004 | 0.023 | 0.310 | 0.426 | 0.499 | 0.680 | 0.949 |
| (0.062, 0.083, 0.125) | −0.763 | −0.569 | −0.500 | −0.362 | −0.005 | 0.268 | 0.876 | 0.971 |
| (0.188, 0.167, 0.25) | −0.712 | −0.548 | −0.349 | −0.191 | 0.005 | 0.312 | 1.006 | 1.101 |
| (0.188, 0.417, 0.25) | −0.461 | −0.408 | −0.378 | −0.295 | −0.005 | 0.168 | 0.240 | 0.420 |
| (0, 0.5, 0.5) | −0.755 | −0.755 | −0.229 | −0.229 | −0.006 | −0.006 | 0.190 | 0.190 |
| (0.188, 0.333, 0.25) | −0.603 | −0.533 | −0.396 | −0.248 | 0.010 | 0.222 | 0.473 | 0.745 |
| (0, 0.083, 0.125) | −0.753 | −0.663 | −0.410 | −0.380 | −0.011 | 0.300 | 0.865 | 1.036 |
| (0.25, 0.167, 0.125) | −0.432 | −0.268 | −0.212 | −0.011 | 0.279 | 0.388 | 0.820 | 1.132 |
| (0.312, 0.083, 0.375) | −0.437 | −0.326 | −0.272 | −0.011 | 0.718 | 0.756 | 0.960 | 1.075 |
| (0.438, 0.083, 0.25) | −0.320 | −0.153 | −0.034 | 0.012 | 0.315 | 0.808 | 0.843 | 1.089 |
| (0.438, 0.083, 0.125) | −0.057 | 0.014 | 0.119 | 0.191 | 0.197 | 0.677 | 0.834 | 0.958 |
| (0.5, 0.333, 0.25) | −0.722 | −0.722 | −0.279 | −0.279 | 0.014 | 0.014 | 0.893 | 0.894 |
| (0.062, 0.5, 0.375) | −0.652 | −0.652 | −0.226 | −0.226 | −0.014 | −0.014 | 0.132 | 0.132 |
| (0.188, 0.167, 0) | −0.703 | −0.402 | −0.261 | −0.216 | 0.018 | 0.267 | 0.670 | 1.101 |
| (0.125, 0.5, 0) | −0.609 | −0.609 | −0.238 | −0.238 | −0.019 | −0.019 | 0.064 | 0.064 |
| (0.125, 0.333, 0.375) | −0.713 | −0.640 | −0.416 | −0.358 | 0.019 | 0.178 | 0.414 | 0.772 |
| (0.438, 0.167, 0) | −0.355 | −0.144 | −0.050 | −0.020 | 0.153 | 0.704 | 0.845 | 1.014 |
| (0.062, 0.5, 0.5) | −0.629 | −0.629 | −0.225 | −0.225 | 0.020 | 0.020 | 0.124 | 0.124 |
| (0.438, 0, 0.25) | −0.210 | −0.039 | −0.022 | 0.097 | 0.324 | 0.797 | 0.863 | 1.063 |
| (0.375, 0.167, 0.25) | −0.435 | −0.338 | −0.294 | 0.022 | 0.664 | 0.756 | 1.090 | 1.108 |
| (0.125, 0.25, 0.25) | −0.762 | −0.702 | −0.443 | −0.372 | 0.022 | 0.124 | 0.946 | 0.998 |
| (0, 0.417, 0.5) | −0.850 | −0.621 | −0.450 | −0.312 | −0.025 | 0.147 | 0.319 | 0.340 |
| (0.375, 0.167, 0) | −0.305 | −0.163 | −0.026 | 0.304 | 0.620 | 0.628 | 1.067 | 1.146 |
| (0.062, 0.417, 0.25) | −0.834 | −0.642 | −0.525 | −0.328 | 0.026 | 0.172 | 0.302 | 0.537 |
| (0, 0.5, 0.375) | −0.743 | −0.743 | −0.234 | −0.234 | −0.026 | −0.026 | 0.169 | 0.169 |
| (0.125, 0.083, 0.125) | −0.763 | −0.725 | −0.340 | −0.309 | −0.027 | 0.238 | 0.810 | 0.923 |
| (0.5, 0.167, 0.5) | −0.495 | −0.495 | 0.027 | 0.027 | 0.185 | 0.185 | 1.151 | 1.152 |
| (0.062, 0.5, 0) | −0.729 | −0.729 | −0.296 | −0.296 | −0.028 | −0.028 | 0.186 | 0.186 |
| (0.5, 0.25, 0.5) | −0.595 | −0.595 | −0.061 | −0.061 | 0.028 | 0.028 | 1.025 | 1.026 |
| (0.312, 0, 0.25) | −0.277 | −0.029 | 0.030 | 0.415 | 0.602 | 0.756 | 1.079 | 1.126 |
| (0.375, 0.083, 0.375) | −0.448 | −0.345 | −0.285 | −0.030 | 0.829 | 0.924 | 1.070 | 1.117 |
| (0.375, 0.083, 0.25) | −0.303 | −0.138 | −0.031 | 0.296 | 0.674 | 0.780 | 1.057 | 1.176 |
| (0, 0.417, 0.25) | −0.881 | −0.713 | −0.560 | −0.340 | 0.032 | 0.193 | 0.318 | 0.564 |
| (0.125, 0, 0) | −0.748 | −0.571 | −0.257 | −0.202 | −0.033 | 0.073 | 0.621 | 0.708 |
| (0.062, 0, 0) | −0.746 | −0.453 | −0.261 | −0.202 | −0.034 | 0.137 | 0.529 | 0.892 |
| (0, 0.167, 0) | −0.883 | −0.672 | −0.638 | −0.381 | −0.035 | 0.279 | 0.910 | 1.058 |
| (0.25, 0.083, 0.25) | −0.348 | −0.284 | −0.209 | 0.036 | 0.387 | 0.512 | 0.977 | 1.150 |
| (0.062, 0.167, 0) | −0.870 | −0.682 | −0.581 | −0.356 | −0.039 | 0.260 | 0.865 | 1.057 |
| (0, 0.5, 0) | −0.752 | −0.752 | −0.320 | −0.320 | −0.039 | −0.039 | 0.241 | 0.241 |
| (0.188, 0.167, 0.125) | −0.716 | −0.441 | −0.292 | −0.162 | −0.039 | 0.227 | 0.793 | 1.183 |
| (0, 0.25, 0.25) | −0.996 | −0.732 | −0.598 | −0.509 | 0.039 | 0.224 | 1.057 | 1.107 |
| (0.125, 0.5, 0.5) | −0.376 | −0.376 | −0.226 | −0.226 | −0.040 | −0.040 | 0.107 | 0.107 |
| (0.062, 0.417, 0.375) | −0.826 | −0.567 | −0.458 | −0.272 | −0.042 | 0.090 | 0.276 | 0.473 |
| (0.438, 0.167, 0.125) | −0.427 | −0.215 | −0.071 | −0.044 | 0.190 | 0.727 | 0.816 | 1.055 |
| (0.25, 0.167, 0) | −0.354 | −0.234 | −0.225 | 0.045 | 0.280 | 0.472 | 0.679 | 1.096 |
| (0.438, 0, 0.375) | −0.317 | −0.313 | −0.129 | −0.045 | 0.471 | 0.782 | 1.055 | 1.241 |
| (0.5, 0, 0.125) | −0.176 | −0.176 | 0.046 | 0.046 | 0.365 | 0.365 | 0.777 | 0.777 |
| (0, 0, 0) | −0.753 | −0.557 | −0.262 | −0.084 | −0.047 | 0.206 | 0.497 | 0.966 |
| (0.5, 0.083, 0) | −0.245 | −0.245 | 0.047 | 0.047 | 0.332 | 0.332 | 0.757 | 0.757 |
| (0.312, 0.167, 0.25) | −0.446 | −0.323 | −0.268 | 0.047 | 0.515 | 0.702 | 0.974 | 1.060 |
| (0.125, 0.167, 0) | −0.761 | −0.713 | −0.387 | −0.306 | −0.048 | 0.223 | 0.759 | 1.072 |
| (0.5, 0.167, 0.375) | −0.460 | −0.460 | −0.048 | −0.048 | 0.239 | 0.239 | 1.082 | 1.082 |
| (0.188, 0.417, 0.5) | −0.469 | −0.414 | −0.232 | −0.222 | −0.049 | 0.122 | 0.248 | 0.367 |
| (0.062, 0.5, 0.125) | −0.718 | −0.718 | −0.282 | −0.282 | −0.050 | −0.050 | 0.202 | 0.202 |
| (0.062, 0.25, 0.25) | −0.897 | −0.745 | −0.544 | −0.482 | 0.051 | 0.179 | 1.032 | 1.074 |
| (0.125, 0.333, 0.25) | −0.703 | −0.656 | −0.451 | −0.394 | 0.052 | 0.139 | 0.584 | 0.789 |
| (0, 0.333, 0.375) | −0.845 | −0.800 | −0.626 | −0.456 | 0.052 | 0.258 | 0.555 | 0.850 |
| (0, 0.417, 0.375) | −0.854 | −0.649 | −0.492 | −0.280 | −0.052 | 0.123 | 0.299 | 0.488 |
| (0.188, 0.083, 0.125) | −0.552 | −0.277 | −0.265 | −0.174 | 0.054 | 0.308 | 0.674 | 0.988 |
| (0.438, 0.083, 0.375) | −0.390 | −0.333 | −0.193 | −0.055 | 0.453 | 0.762 | 0.991 | 1.234 |
| (0.062, 0.333, 0.375) | −0.846 | −0.741 | −0.545 | −0.439 | 0.055 | 0.222 | 0.515 | 0.830 |
| (0.5, 0.333, 0.375) | −0.706 | −0.706 | −0.230 | −0.230 | −0.055 | −0.055 | 0.822 | 0.822 |
| (0.5, 0, 0.5) | −0.382 | −0.382 | 0.056 | 0.056 | 0.348 | 0.348 | 1.314 | 1.315 |
| (0, 0.5, 0.125) | −0.750 | −0.750 | −0.303 | −0.303 | −0.057 | −0.057 | 0.251 | 0.251 |
| (0.125, 0.5, 0.125) | −0.581 | −0.581 | −0.230 | −0.230 | −0.057 | −0.057 | 0.103 | 0.103 |
| (0.125, 0.417, 0.375) | −0.596 | −0.456 | −0.340 | −0.262 | −0.057 | 0.061 | 0.198 | 0.463 |
| (0.125, 0, 0.125) | −0.743 | −0.655 | −0.360 | −0.316 | 0.059 | 0.292 | 0.752 | 0.796 |
| (0.125, 0.167, 0.25) | −0.801 | −0.737 | −0.452 | −0.402 | 0.060 | 0.290 | 1.084 | 1.260 |
| (0.188, 0.25, 0.375) | −0.674 | −0.664 | −0.367 | −0.235 | 0.061 | 0.357 | 0.579 | 0.867 |
| (0.5, 0.083, 0.5) | −0.415 | −0.415 | 0.061 | 0.061 | 0.307 | 0.307 | 1.227 | 1.228 |
| (0.188, 0.5, 0.5) | −0.333 | −0.333 | −0.178 | −0.178 | −0.064 | −0.064 | 0.253 | 0.253 |
| (0.188, 0.333, 0.375) | −0.602 | −0.558 | −0.348 | −0.161 | −0.065 | 0.240 | 0.327 | 0.679 |
| (0.25, 0, 0) | −0.214 | 0.066 | 0.147 | 0.350 | 0.415 | 0.470 | 0.652 | 0.862 |
| (0.5, 0, 0) | 0.067 | 0.067 | 0.200 | 0.200 | 0.265 | 0.265 | 0.704 | 0.704 |
| (0.188, 0.083, 0) | −0.496 | −0.216 | −0.198 | −0.193 | 0.067 | 0.225 | 0.562 | 0.873 |
| (0.062, 0.167, 0.125) | −0.864 | −0.698 | −0.562 | −0.365 | −0.067 | 0.241 | 0.975 | 1.159 |
| (0.5, 0.333, 0.125) | −0.701 | −0.701 | −0.303 | −0.303 | 0.067 | 0.067 | 0.995 | 0.995 |
| (0.125, 0.5, 0.375) | −0.424 | −0.424 | −0.216 | −0.216 | −0.068 | −0.068 | 0.125 | 0.125 |
| (0.062, 0.5, 0.25) | −0.689 | −0.689 | −0.245 | −0.245 | −0.070 | −0.070 | 0.201 | 0.201 |
| (0, 0.333, 0.25) | −0.846 | −0.790 | −0.616 | −0.473 | 0.071 | 0.202 | 0.732 | 0.863 |
| (0, 0.167, 0.125) | −0.878 | −0.671 | −0.634 | −0.387 | −0.072 | 0.273 | 1.016 | 1.160 |
| (0.125, 0.167, 0.125) | −0.781 | −0.705 | −0.387 | −0.304 | −0.074 | 0.187 | 0.876 | 1.169 |
| (0, 0.5, 0.25) | −0.745 | −0.745 | −0.260 | −0.260 | −0.074 | −0.074 | 0.239 | 0.239 |
| (0.438, 0.5, 0.5) | −0.736 | −0.736 | −0.704 | −0.704 | 0.075 | 0.075 | 0.410 | 0.410 |
| (0.125, 0.25, 0.125) | −0.759 | −0.700 | −0.492 | −0.413 | 0.077 | 0.228 | 0.864 | 1.091 |
| (0.438, 0.167, 0.25) | −0.510 | −0.378 | −0.187 | −0.079 | 0.280 | 0.728 | 0.838 | 1.142 |
| (0.188, 0.5, 0.375) | −0.327 | −0.327 | −0.209 | −0.209 | −0.079 | −0.079 | 0.226 | 0.226 |
| (0.062, 0.333, 0.25) | −0.806 | −0.783 | −0.548 | −0.462 | 0.080 | 0.168 | 0.692 | 0.840 |
| (0.438, 0, 0.125) | −0.082 | 0.180 | 0.190 | 0.276 | 0.376 | 0.626 | 0.851 | 0.923 |
| (0.188, 0.25, 0.25) | −0.668 | −0.605 | −0.360 | −0.148 | −0.083 | 0.202 | 0.812 | 0.928 |
| (0.375, 0, 0.375) | −0.431 | −0.287 | −0.244 | 0.083 | 0.874 | 0.968 | 1.031 | 1.143 |
| (0.312, 0.083, 0.25) | −0.271 | −0.160 | −0.085 | 0.311 | 0.566 | 0.727 | 1.072 | 1.125 |
| (0.438, 0, 0.5) | −0.375 | −0.323 | −0.250 | −0.085 | 0.551 | 0.733 | 1.228 | 1.270 |
| (0.5, 0.417, 0) | −0.759 | −0.759 | −0.306 | −0.306 | −0.087 | −0.087 | 0.936 | 0.938 |
| (0.188, 0.25, 0.125) | −0.692 | −0.564 | −0.368 | −0.286 | 0.087 | 0.258 | 0.822 | 0.944 |
| (0.312, 0.167, 0) | −0.253 | −0.181 | −0.089 | 0.341 | 0.500 | 0.784 | 0.873 | 0.980 |
| (0.5, 0.333, 0) | −0.670 | −0.670 | −0.309 | −0.309 | 0.089 | 0.089 | 1.058 | 1.059 |
| (0.188, 0.5, 0) | −0.451 | −0.451 | −0.216 | −0.216 | −0.090 | −0.090 | 0.122 | 0.122 |
| (0, 0, 0.125) | −0.757 | −0.700 | −0.414 | −0.220 | 0.092 | 0.339 | 0.693 | 1.031 |
| (0.125, 0.417, 0.125) | −0.679 | −0.587 | −0.490 | −0.362 | 0.092 | 0.204 | 0.278 | 0.435 |
| (0.5, 0.25, 0.375) | −0.589 | −0.589 | −0.133 | −0.133 | 0.092 | 0.092 | 1.005 | 1.005 |
| (0.125, 0.5, 0.25) | −0.509 | −0.509 | −0.212 | −0.212 | −0.093 | −0.093 | 0.140 | 0.140 |
| (0.188, 0.5, 0.125) | −0.425 | −0.425 | −0.218 | −0.218 | −0.094 | −0.094 | 0.139 | 0.139 |
| (0.188, 0.5, 0.25) | −0.363 | −0.363 | −0.226 | −0.226 | −0.094 | −0.094 | 0.181 | 0.181 |
| (0.312, 0, 0.375) | −0.421 | −0.291 | −0.234 | 0.094 | 0.757 | 0.781 | 1.010 | 1.108 |
| (0.062, 0.25, 0.125) | −0.879 | −0.730 | −0.599 | −0.505 | 0.095 | 0.270 | 0.913 | 1.210 |
| (0, 0.25, 0.125) | −0.926 | −0.702 | −0.642 | −0.549 | 0.096 | 0.297 | 0.933 | 1.253 |
| (0.438, 0.083, 0) | −0.100 | 0.136 | 0.161 | 0.195 | 0.362 | 0.600 | 0.829 | 0.907 |
| (0.438, 0.5, 0.375) | −0.744 | −0.744 | −0.669 | −0.669 | 0.100 | 0.101 | 0.457 | 0.457 |
| (0.062, 0, 0.125) | −0.786 | −0.568 | −0.400 | −0.335 | 0.101 | 0.298 | 0.714 | 0.956 |
| (0.5, 0.083, 0.125) | −0.241 | −0.241 | −0.101 | −0.101 | 0.372 | 0.372 | 0.816 | 0.816 |
| (0.125, 0.083, 0) | −0.733 | −0.701 | −0.255 | −0.200 | −0.127 | 0.102 | 0.725 | 0.780 |
| (0.188, 0.417, 0.125) | −0.491 | −0.466 | −0.402 | −0.360 | 0.103 | 0.168 | 0.250 | 0.392 |

For the density VASP printed:

```
       N       E                     dE             d eps       ncg     rms          rms(c)
DAV:   1    -0.789928166049E+03   -0.78993E+03   -0.38011E+01 25752   0.138E+02    0.785E+01
DAV:   2    -0.896688874306E+03   -0.10676E+03   -0.29159E+02 24816   0.667E+02    0.104E+02
DAV:   3    -0.779555293697E+03    0.11713E+03   -0.10442E+02 25784   0.104E+02    0.525E+01
DAV:   4    -0.777996996389E+03    0.15583E+01   -0.17335E+01 27208   0.620E+01    0.265E+01
DAV:   5    -0.776463891904E+03    0.15331E+01   -0.40817E+00 27200   0.435E+01    0.205E+01
DAV:   6    -0.776578473623E+03   -0.11458E+00   -0.63242E-01 27152   0.487E+00    0.192E+01
DAV:   7    -0.776593568476E+03   -0.15095E-01   -0.37468E-01 26240   0.937E+00    0.149E+01
DAV:   8    -0.776849377345E+03   -0.25581E+00   -0.17945E+00 24704   0.267E+01    0.152E+01
DAV:   9    -0.776472478728E+03    0.37690E+00   -0.56030E-01 26824   0.182E+01    0.966E+00
DAV:  10    -0.776475805555E+03   -0.33268E-02   -0.78613E-02 26352   0.153E+00    0.949E+00
DAV:  11    -0.776455099705E+03    0.20706E-01   -0.58093E-02 23904   0.165E+00    0.621E+00
DAV:  12    -0.776445979075E+03    0.91206E-02   -0.23832E-02 27400   0.152E+00    0.440E+00
DAV:  13    -0.776445236276E+03    0.74280E-03   -0.85351E-03 26680   0.585E-01    0.336E+00
DAV:  14    -0.776440821574E+03    0.44147E-02   -0.93212E-03 24744   0.128E+00    0.175E+00
DAV:  15    -0.776440194566E+03    0.62701E-03   -0.37353E-03 26301   0.599E-01    0.546E-01
DAV:  16    -0.776440048475E+03    0.14609E-03   -0.12072E-03 15936   0.535E-01    0.441E-01
DAV:  17    -0.776440053236E+03   -0.47607E-05   -0.72511E-04 16575   0.266E-01    0.201E-01
DAV:  18    -0.776440065129E+03   -0.11894E-04   -0.16454E-04 12000   0.186E-01    0.184E-01
DAV:  19    -0.776440064499E+03    0.63037E-06   -0.16004E-04 12066   0.139E-01    0.112E-01
DAV:  20    -0.776440064858E+03   -0.35846E-06   -0.65260E-05 10808   0.123E-01    0.689E-02
DAV:  21    -0.776440068636E+03   -0.37783E-05   -0.31049E-05 10360   0.937E-02    0.767E-02
DAV:  22    -0.776440072741E+03   -0.41054E-05   -0.35642E-05 10176   0.125E-01    0.112E-01
DAV:  23    -0.776440062321E+03    0.10420E-04   -0.26246E-05 10149   0.786E-02    0.603E-02
DAV:  24    -0.776440070404E+03   -0.80837E-05   -0.27461E-05 10000   0.980E-02    0.774E-02
DAV:  25    -0.776440072132E+03   -0.17275E-05   -0.19272E-05  9959   0.673E-02
   1 F= -.77644007E+03 E0= -.77642749E+03  d E =-.251591E-01
```

### The Fermi surface

Counting the electrons on the fine mesh at 300 K puts the Fermi level +6 meV from VASP's. The sheets are:

| Band | Share of the zone filled | States per eV and cell | Speed (10⁶ m/s) | Width (eV) |
| --- | --- | --- | --- | --- |
| 124 | 0.961 | 0.283 | 0.76 | 1.51 |
| 125 | 0.944 | 0.516 | 0.58 | 1.52 |
| 126 | 0.881 | 0.839 | 0.59 | 1.50 |
| 127 | 0.161 | 2.73 | 0.37 | 1.37 |
| 128 | 0.053 | 0.888 | 0.51 | 1.60 |

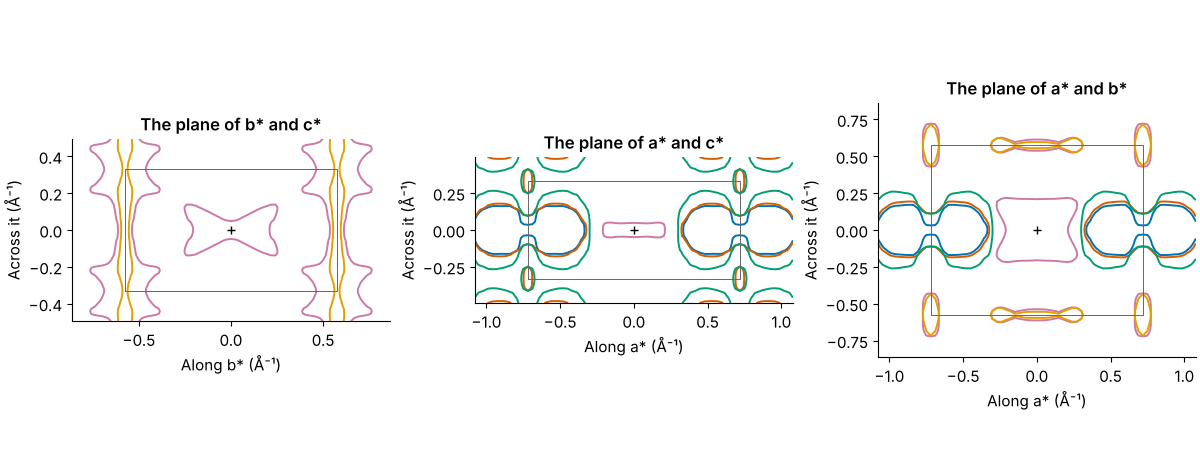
The Fermi surface of CoRe6Au (F1), cut by three planes through Γ, which the cross marks. The grey outline is one cell of the reciprocal lattice, whose a*, b* and c* lie along the Cartesian directions (1.00, 0.00, 0.00), (0.00, 1.00, 0.00) and (0.00, 0.00, 1.00). Colours tell the bands apart.

### Conduction

With one time τ between collisions, σ/τ = e² ∑ vv (−∂f/∂E) over a unit volume. At 300 K, in 10¹⁹ S/(m s), it is:

```
   37.904     0.000     0.000
    0.000    27.953     0.000
    0.000     0.000    22.202
```

Each principal value gives a plasma energy ħ√(σ/τε₀). With one free path λ instead, σ/λ is the same sum with each term over its speed. In 10¹⁴ S/m² it is:

```
    6.242     0.000     0.000
    0.000     5.573     0.000
    0.000     0.000     4.275
```

5 bands cross the Fermi level, with 0.33 states per eV and atom and a root mean square speed of 0.48×10⁶ m/s. The unscreened plasma energies along the principal axes are 3.3, 3.7 and 4.3 eV. The product of the resistivity and the free path is 19×10⁻¹⁶ Ω m², the inverse of the mean σ/λ, which is for grains side by side.

| T (K) | Fermi level (meV) | States per eV and atom | σ/τ (S/(m s)) | σ/τ on the coarser mesh | S (μV/K) | S on the coarser mesh |
| --- | --- | --- | --- | --- | --- | --- |
| 300 | +6 | 0.332 | 2.94×10²⁰ | 2.11×10²⁰ | −14.9 | −16.9 |
| 600 | +6 | 0.339 | 2.90×10²⁰ | 2.13×10²⁰ | −26.6 | −29.1 |
| 900 | +7 | 0.368 | 2.93×10²⁰ | 2.21×10²⁰ | −31.1 | −34.3 |

### Limits

Two bands touch within 0.1 eV of the Fermi level. The Fourier series rounds that crossing, which tends to make the density of states too high and the speeds too low. Spin–orbit coupling, which is strong on Re and Au, may split bands and reshape the sheets. A mesh twice as coarse, on the same density, changes the mean σ/τ by 28%, and a Fourier series smooths the places where bands cross. Spin–orbit coupling is left out. The time between collisions wasn't calculated, since that needs the coupling to phonons, so no resistivity is predicted. One time for all carriers often gives a metal's Seebeck coefficient the wrong sign.
